# The search for the structures of Co12PbO19

The nominal charges in Co12PbO19 are Co +3, Pb +2 and O -2. A search relaxed 27303 starts, in cells of up to 64 atoms, and found 3098 distinct states, numbered from the lowest. These energies come from a learned interatomic potential, not from DFT, and are for static structures at zero pressure. They are in meV per atom above the lowest state. A structure is given by its space group, its conventional cell in Å and degrees, and one atom of each site, with its Wyckoff position and fractional coordinates. Wave vectors and meshes refer to the primitive cell that was calculated, which isn't always the one printed. An atom's neighbours are those within 1.2 times the distance of its nearest, with each distance scaled by the two atoms' covalent radii, and any within the sum of those radii.

## The course of the search

Of the states, 5 lie within 5 meV/atom of the lowest, 8 within 10, 25 within 25, 265 within 50 and 817 within 100. After the first search, 3 more lineages each began from starts of their own, and then all were merged. Before the merger the first search ended at +85.8 meV/atom, and the others at 0.0, +105.4 and +0.3. No start reached the lowest state directly: it came from changing or reordering another. Within 50 meV/atom of it, starts reached 265 states, 119 of them only once and 40 twice. By the Chao1 estimate about 171 more in that range were missed.

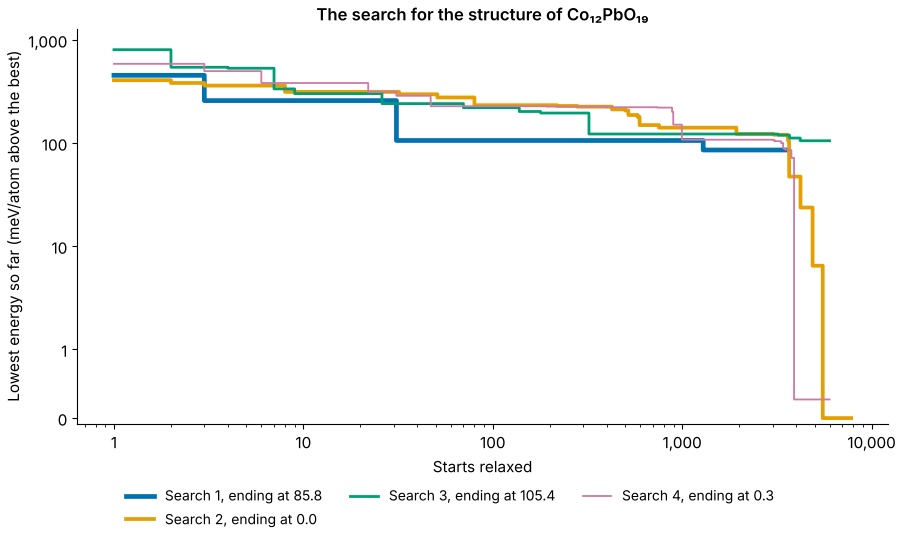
The lowest energy against the number of starts in 4 independent searches, which ended at 85.8, 0.0, 105.4 and 0.3 meV/atom above the lowest state. They were then merged, and 3,960 more starts, not shown, found nothing lower. The energy axis is linear up to 1 meV/atom and logarithmic above.

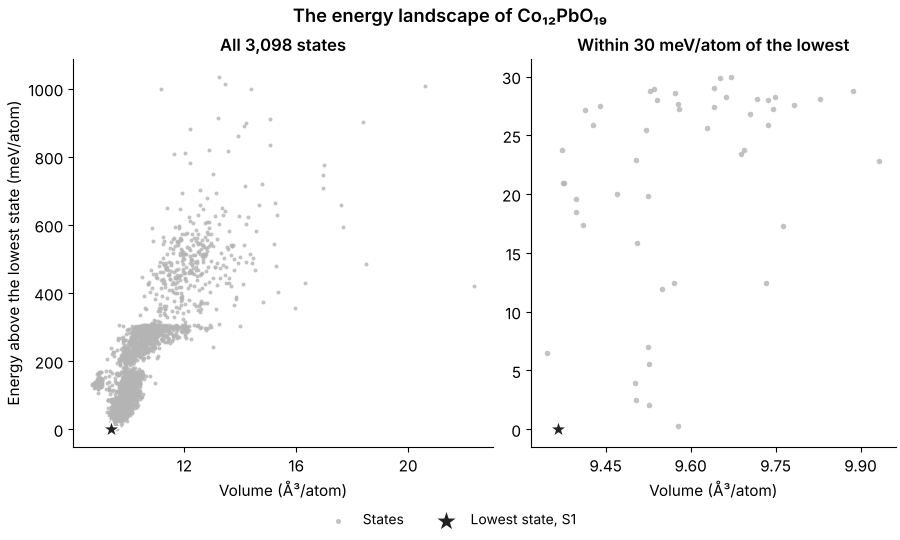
The energy and volume of the 3,098 states that the search relaxed fully, of which 50 lie within 30 meV/atom of the lowest. The lowest, S1, has space group R3m and 9.37 Å³/atom. Only the lower starts were followed to the end, so high states are under-counted.

## The low-lying structures

S1, with 64 atoms in the cell that was calculated:
R3m; a 5.615, b 5.615, c 65.860, α 90.0, β 90.0, γ 120.0
Co 9b 0.833 0.167 0.299
Co 3a 0.333 0.667 0.131
Co 9b 0.669 0.834 0.058
Co 9b 0.671 0.835 0.228
Co 3a 0.667 0.333 0.031
Co 3a 0.667 0.333 0.255
Co 9b 0.832 0.168 0.127
Co 3a 0.333 0.667 0.272
Co 3a 0.333 0.667 0.094
Co 3a 0.333 0.667 0.327
Co 3a 0.667 0.333 0.162
Co 3a 0.667 0.333 0.084
Co 3a 0.000 0.000 0.264
Co 3a 0.000 0.000 0.174
Co 3a 0.667 0.333 0.200
Co 3a 0.333 0.667 0.013
Pb 3a 0.000 0.000 0.012
Pb 3a 0.333 0.667 0.185
O 3a 0.000 0.000 0.143
O 3a 0.000 0.000 0.315
O 9b 0.513 0.487 0.143
O 9b 0.522 0.478 0.012
O 9b 0.981 0.491 0.314
O 3a 0.667 0.333 0.284
O 9b 0.181 0.361 0.114
O 9b 0.813 0.187 0.180
O 3a 0.333 0.667 0.243
O 9b 0.480 0.961 0.075
O 9b 0.316 0.158 0.044
O 9b 0.015 0.507 0.213
O 9b 0.149 0.297 0.282
O 3a 0.667 0.333 0.113
O 9b 0.297 0.148 0.245
O 3a 0.000 0.000 0.073
O 3a 0.000 0.000 0.213
O 3a 0.333 0.667 0.043
Co has 4 to 6 O at 1.84–2.07 Å; Pb has 9 or 12 O at 2.38–2.84 Å.
Volume 9.37 Å³/atom. Energy 0.0 meV/atom.
By those neighbours, the Co polyhedra share corners, edges and faces with one another and form a three-dimensional network; the Pb polyhedra share corners with one another and form sheets. All the bonds between cations and anions together form a three-dimensional network.

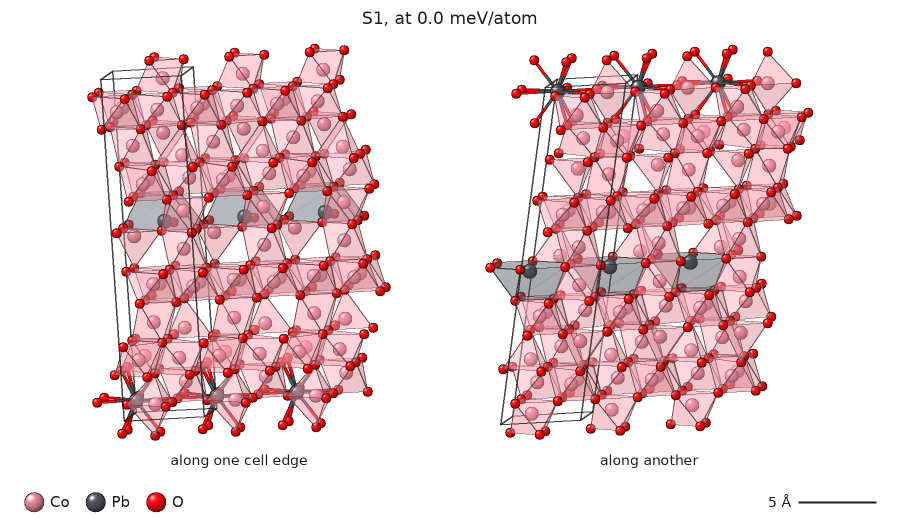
S1, at 0.0 meV/atom, seen along one cell edge (left) and along another (right), with its smallest cell outlined. Polyhedra are drawn round Co and Pb where four to nine neighbours enclose it.

S2, with 32 atoms in the cell that was calculated:
P3m1; a 5.649, b 5.649, c 11.092, α 90.0, β 90.0, γ 120.0
Co 3d 0.167 0.833 0.704
Co 3d 0.835 0.670 0.282
Co 1c 0.667 0.333 0.863
Co 1a 0.000 0.000 0.492
Co 1c 0.667 0.333 0.546
Co 1c 0.667 0.333 0.086
Co 1a 0.000 0.000 0.972
Co 1b 0.333 0.667 0.437
Pb 1b 0.333 0.667 0.040
O 3d 0.515 0.485 0.188
O 3d 0.495 0.505 0.786
O 1a 0.000 0.000 0.790
O 1c 0.667 0.333 0.372
O 3d 0.296 0.148 0.602
O 1b 0.333 0.667 0.613
O 3d 0.148 0.296 0.383
O 1a 0.000 0.000 0.191
O 3d 0.374 0.187 0.978
Co has 4 or 6 O at 1.83–2.01 Å; Pb has 3 O at 2.42 Å.
Volume 9.58 Å³/atom. Energy +0.3 meV/atom.
By those neighbours, the Co polyhedra share corners, edges and faces with one another and form a three-dimensional network; no two Pb share an anion. All the bonds between cations and anions together form a three-dimensional network.

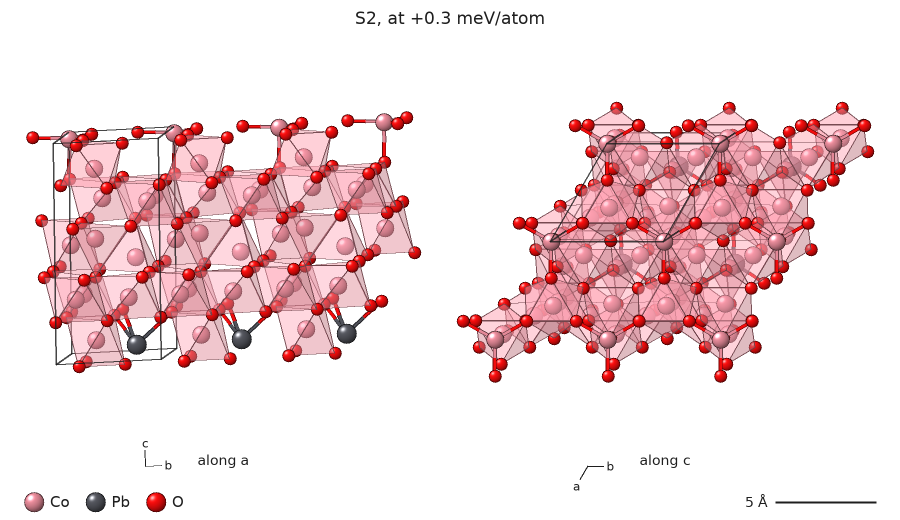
S2, at +0.3 meV/atom, seen along a (left) and along c (right), with its conventional cell outlined. Polyhedra are drawn round Co where four to nine neighbours enclose it.

S3, with 64 atoms in the cell that was calculated:
Cm; a 9.770, b 5.618, c 22.338, α 90.0, β 96.0, γ 90.0
Co 4b 0.357 0.250 0.914
Co 4b 0.137 0.251 0.400
Co 2a 0.173 0.500 0.188
Co 2a 0.226 0.000 0.704
Co 2a 0.154 0.000 0.108
Co 4b 0.423 0.750 0.188
Co 4b 0.473 0.248 0.703
Co 2a 0.242 0.500 0.782
Co 2a 0.370 0.500 0.320
Co 2a 0.088 0.000 0.835
Co 2a 0.107 0.500 0.914
Co 2a 0.032 0.500 0.294
Co 2a 0.126 0.000 0.995
Co 2a 0.334 0.000 0.519
Co 2a 0.192 0.000 0.268
Co 2a 0.415 0.000 0.809
Co 2a 0.414 0.500 0.483
Co 2a 0.037 0.000 0.601
Co 2a 0.473 0.000 0.051
Co 2a 0.390 0.000 0.398
Pb 2a 0.193 0.500 0.588
Pb 2a 0.306 0.500 0.051
O 4b 0.309 0.766 0.447
O 2a 0.451 0.000 0.959
O 2a 0.065 0.000 0.440
O 4b 0.068 0.217 0.051
O 2a 0.442 0.500 0.959
O 4b 0.469 0.779 0.348
O 2a 0.263 0.500 0.869
O 2a 0.064 0.500 0.442
O 4b 0.446 0.719 0.545
O 2a 0.284 0.000 0.051
O 2a 0.068 0.000 0.748
O 4b 0.092 0.722 0.239
O 2a 0.487 0.500 0.144
O 2a 0.397 0.500 0.653
O 4b 0.002 0.723 0.864
O 2a 0.193 0.500 0.350
O 4b 0.205 0.737 0.958
O 2a 0.280 0.000 0.864
O 2a 0.189 0.000 0.557
O 2a 0.050 0.500 0.754
O 2a 0.350 0.500 0.233
O 4b 0.328 0.777 0.754
O 2a 0.370 0.000 0.239
O 2a 0.381 0.000 0.661
O 4b 0.120 0.226 0.655
O 4b 0.250 0.263 0.144
O 2a 0.496 0.000 0.144
O 2a 0.211 0.000 0.354
Co has 3 to 6 O at 1.73–2.06 Å (uncounted ones from 2.07); Pb has 3 or 12 O at 2.31–2.84 Å (uncounted ones from 2.89).
Volume 9.53 Å³/atom. Energy +2.1 meV/atom.
By those neighbours, the Co polyhedra share corners, edges and faces with one another and form a three-dimensional network; the Pb polyhedra share corners with one another and form isolated groups and sheets. All the bonds between cations and anions together form a three-dimensional network.

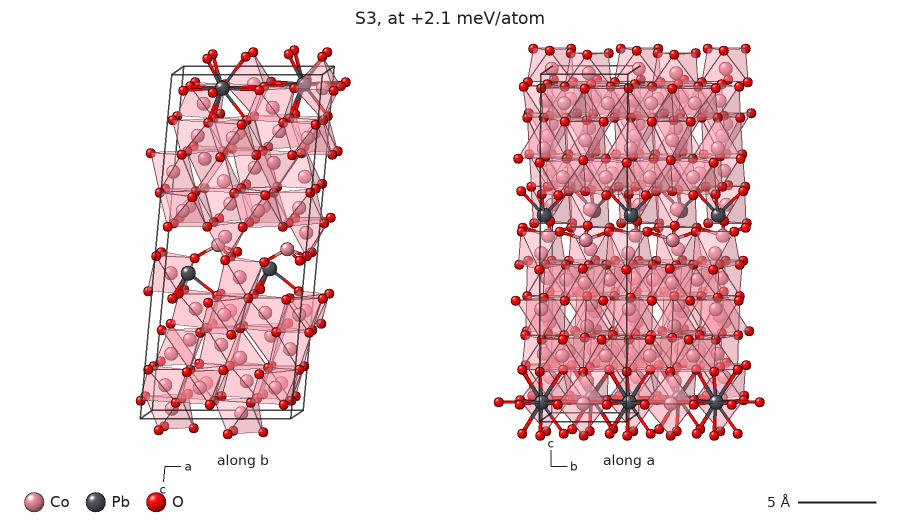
S3, at +2.1 meV/atom, seen along b (left) and along a (right), with its conventional cell outlined. Polyhedra are drawn round Co where four to nine neighbours enclose it.

S4, with 64 atoms in the cell that was calculated:
Cm; a 9.730, b 5.622, c 22.756, α 90.0, β 102.2, γ 90.0
Co 4b 0.999 0.750 0.085
Co 4b 0.093 0.751 0.606
Co 2a 0.113 0.000 0.813
Co 2a 0.185 0.500 0.296
Co 2a 0.654 0.000 0.893
Co 4b 0.365 0.748 0.813
Co 4b 0.938 0.747 0.296
Co 2a 0.148 0.000 0.218
Co 2a 0.346 0.500 0.612
Co 2a 0.289 0.500 0.165
Co 2a 0.749 0.500 0.085
Co 2a 0.230 0.000 0.708
Co 2a 0.209 0.500 0.005
Co 2a 0.108 0.500 0.473
Co 2a 0.574 0.000 0.733
Co 2a 0.968 0.500 0.191
Co 2a 0.456 0.500 0.506
Co 2a 0.403 0.500 0.396
Co 2a 0.348 0.000 0.948
Co 2a 0.339 0.000 0.601
Pb 2a 0.245 0.000 0.413
Pb 2a 0.015 0.000 0.950
O 2a 0.142 0.000 0.559
O 2a 0.894 0.500 0.041
O 2a 0.159 0.500 0.562
O 4b 0.254 0.716 0.949
O 2a 0.403 0.500 0.041
O 4b 0.278 0.772 0.650
O 2a 0.105 0.000 0.130
O 4b 0.505 0.724 0.453
O 2a 0.537 0.000 0.949
O 2a 0.332 0.500 0.251
O 4b 0.682 0.722 0.762
O 2a 0.811 0.000 0.856
O 2a 0.028 0.000 0.345
O 4b 0.867 0.723 0.136
O 2a 0.046 0.000 0.653
O 2a 0.526 0.000 0.647
O 4b 0.139 0.236 0.041
O 2a 0.089 0.500 0.136
O 4b 0.907 0.772 0.562
O 2a 0.282 0.500 0.453
O 2a 0.847 0.500 0.246
O 2a 0.425 0.500 0.769
O 4b 0.070 0.278 0.246
O 2a 0.404 0.000 0.763
O 2a 0.042 0.500 0.340
O 4b 0.302 0.726 0.345
O 4b 0.548 0.264 0.856
O 2a 0.303 0.000 0.858
Co has 4 to 6 O at 1.84–2.06 Å; Pb has 3 or 12 O at 2.35–2.82 Å.
Volume 9.50 Å³/atom. Energy +2.5 meV/atom.
By those neighbours, the Co polyhedra share corners, edges and faces with one another and form a three-dimensional network; the Pb polyhedra share corners with one another and form isolated groups and sheets. All the bonds between cations and anions together form a three-dimensional network.

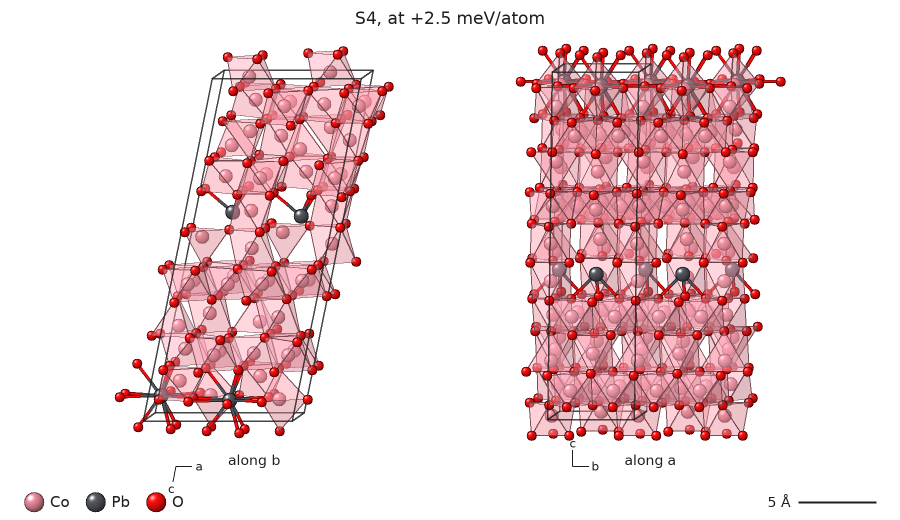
S4, at +2.5 meV/atom, seen along b (left) and along a (right), with its conventional cell outlined. Polyhedra are drawn round Co.

S5, with 64 atoms in the cell that was calculated:
Cm; a 9.723, b 5.619, c 22.325, α 90.0, β 94.5, γ 90.0
Co 2a 0.197 0.000 0.085
Co 2a 0.284 0.000 0.598
Co 4b 0.399 0.748 0.813
Co 4b 0.319 0.247 0.296
Co 2a 0.663 0.000 0.893
Co 2a 0.054 0.000 0.218
Co 2a 0.147 0.000 0.813
Co 2a 0.567 0.000 0.296
Co 2a 0.784 0.000 0.614
Co 2a 0.711 0.000 0.165
Co 4b 0.534 0.245 0.605
Co 4b 0.447 0.250 0.085
Co 2a 0.300 0.000 0.708
Co 2a 0.683 0.000 0.005
Co 2a 0.768 0.000 0.506
Co 2a 0.634 0.000 0.736
Co 2a 0.383 0.000 0.191
Co 2a 0.432 0.000 0.469
Co 2a 0.753 0.000 0.396
Co 2a 0.339 0.000 0.948
Pb 2a 0.089 0.000 0.413
Pb 2a 0.006 0.000 0.950
O 2a 0.934 0.000 0.564
O 2a 0.356 0.000 0.041
O 2a 0.447 0.000 0.558
O 2a 0.528 0.000 0.949
O 4b 0.601 0.264 0.041
O 4b 0.696 0.769 0.561
O 2a 0.038 0.000 0.130
O 4b 0.371 0.228 0.651
O 4b 0.336 0.278 0.453
O 4b 0.745 0.784 0.949
O 2a 0.727 0.000 0.251
O 4b 0.233 0.780 0.762
O 4b 0.569 0.264 0.856
O 2a 0.613 0.000 0.452
O 4b 0.298 0.777 0.136
O 2a 0.135 0.000 0.647
O 2a 0.620 0.000 0.650
O 2a 0.865 0.000 0.041
O 4b 0.467 0.778 0.246
O 2a 0.974 0.000 0.769
O 2a 0.454 0.000 0.763
O 2a 0.244 0.000 0.246
O 2a 0.409 0.000 0.340
O 4b 0.668 0.774 0.344
O 2a 0.323 0.000 0.858
O 2a 0.831 0.000 0.856
O 2a 0.521 0.000 0.136
O 2a 0.894 0.000 0.345
Co has 4 to 6 O at 1.83–2.06 Å; Pb has 3 or 12 O at 2.34–2.82 Å.
Volume 9.50 Å³/atom. Energy +3.9 meV/atom.
By those neighbours, the Co polyhedra share corners, edges and faces with one another and form a three-dimensional network; the Pb polyhedra share corners with one another and form isolated groups and sheets. All the bonds between cations and anions together form a three-dimensional network.

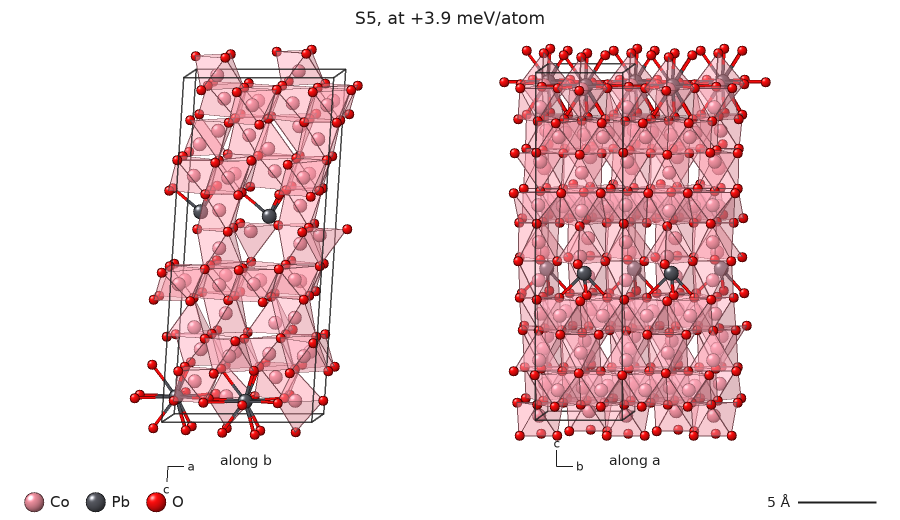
S5, at +3.9 meV/atom, seen along b (left) and along a (right), with its conventional cell outlined. Polyhedra are drawn round Co.

S6, with 64 atoms in the cell that was calculated:
P1; a 5.623, b 5.658, c 22.195, α 95.0, β 90.0, γ 119.8
Co 0.224 0.117 0.087
Co 0.443 0.558 0.600
Co 0.161 0.492 0.812
Co 0.604 0.376 0.298
Co 0.679 0.528 0.893
Co 0.661 0.991 0.812
Co 0.106 0.878 0.298
Co 0.088 0.345 0.220
Co 0.161 0.991 0.812
Co 0.605 0.878 0.298
Co 0.964 0.096 0.679
Co 0.742 0.651 0.166
Co 0.946 0.558 0.600
Co 0.724 0.117 0.087
Co 0.225 0.618 0.087
Co 0.303 0.776 0.706
Co 0.706 0.580 0.006
Co 0.468 0.105 0.435
Co 0.642 0.453 0.733
Co 0.415 0.998 0.193
Co 0.924 0.017 0.520
Co 0.793 0.753 0.400
Co 0.360 0.889 0.949
Co 0.443 0.056 0.599
Pb 0.136 0.442 0.417
Pb 0.029 0.226 0.949
O 0.768 0.213 0.558
O 0.380 0.930 0.042
O 0.763 0.694 0.559
O 0.545 0.695 0.949
O 0.890 0.949 0.042
O 0.585 0.896 0.651
O 0.068 0.305 0.132
O 0.267 0.704 0.557
O 0.660 0.928 0.452
O 0.548 0.265 0.949
O 0.760 0.689 0.253
O 0.020 0.654 0.762
O 0.847 0.864 0.857
O 0.931 0.031 0.347
O 0.106 0.826 0.137
O 0.143 0.455 0.652
O 0.276 0.213 0.558
O 0.890 0.421 0.043
O 0.550 0.269 0.138
O 0.142 0.896 0.651
O 0.645 0.456 0.443
O 0.981 0.695 0.949
O 0.279 0.727 0.247
O 0.984 0.138 0.767
O 0.465 0.654 0.762
O 0.724 0.170 0.248
O 0.464 0.097 0.761
O 0.278 0.170 0.248
O 0.447 0.062 0.343
O 0.481 0.584 0.346
O 0.319 0.335 0.856
O 0.338 0.844 0.856
O 0.936 0.584 0.346
O 0.847 0.335 0.856
O 0.620 0.410 0.645
O 0.552 0.826 0.137
O 0.100 0.928 0.452
O 0.363 0.421 0.043
Co has 4 to 6 O at 1.71–2.05 Å; Pb has 3 or 12 O at 2.35–2.88 Å (uncounted ones from 2.86).
Volume 9.53 Å³/atom. Energy +5.6 meV/atom.
By those neighbours, the Co polyhedra share corners, edges and faces with one another and form a three-dimensional network; the Pb polyhedra share corners with one another and form isolated groups and sheets. All the bonds between cations and anions together form a three-dimensional network.

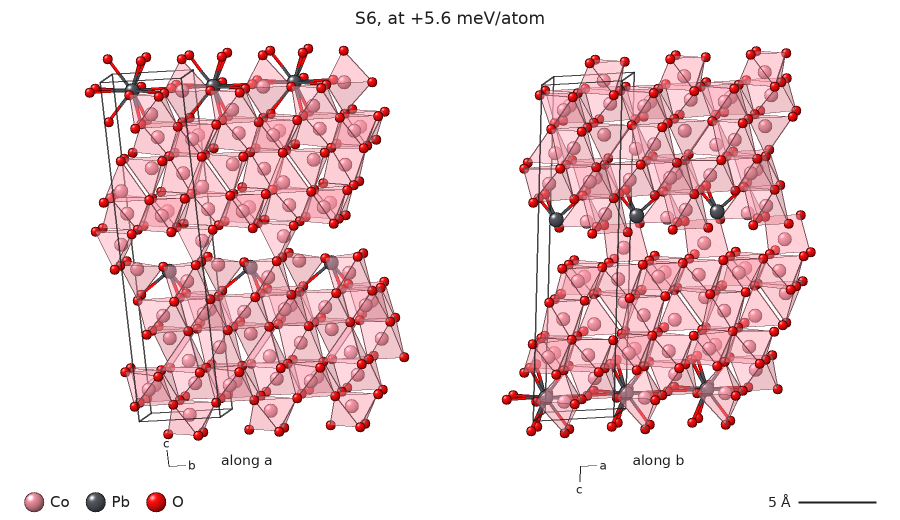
S6, at +5.6 meV/atom, seen along a (left) and along b (right), with its conventional cell outlined. Polyhedra are drawn round Co.

S7, with 64 atoms in the cell that was calculated:
Cm; a 9.726, b 5.612, c 21.971, α 90.0, β 94.1, γ 90.0
Co 4b 0.931 0.250 0.088
Co 2a 0.769 0.500 0.595
Co 4b 0.888 0.752 0.811
Co 4b 0.800 0.252 0.302
Co 2a 0.650 0.000 0.893
Co 2a 0.635 0.500 0.811
Co 2a 0.547 0.000 0.302
Co 2a 0.536 0.500 0.222
Co 4b 0.519 0.247 0.603
Co 2a 0.694 0.000 0.169
Co 2a 0.682 0.500 0.088
Co 2a 0.784 0.500 0.705
Co 2a 0.668 0.000 0.006
Co 2a 0.580 0.500 0.500
Co 2a 0.624 0.000 0.731
Co 2a 0.865 0.500 0.195
Co 2a 0.908 0.500 0.457
Co 2a 0.562 0.500 0.387
Co 2a 0.826 0.500 0.949
Co 2a 0.767 0.000 0.600
Pb 2a 0.993 0.000 0.951
Pb 2a 0.736 0.000 0.432
O 2a 0.937 0.000 0.558
O 2a 0.841 0.500 0.043
O 4b 0.670 0.743 0.553
O 4b 0.731 0.783 0.949
O 4b 0.586 0.736 0.043
O 2a 0.522 0.500 0.134
O 2a 0.620 0.500 0.647
O 4b 0.998 0.217 0.446
O 2a 0.708 0.000 0.257
O 2a 0.942 0.500 0.759
O 4b 0.556 0.737 0.855
O 4b 0.643 0.762 0.348
O 2a 0.505 0.000 0.139
O 4b 0.853 0.262 0.645
O 2a 0.612 0.000 0.644
O 4b 0.782 0.277 0.139
O 2a 0.515 0.000 0.949
O 4b 0.948 0.722 0.251
O 2a 0.963 0.000 0.767
O 4b 0.721 0.721 0.760
O 2a 0.726 0.500 0.251
O 2a 0.889 0.500 0.347
O 2a 0.882 0.000 0.348
O 2a 0.820 0.000 0.855
O 2a 0.811 0.500 0.857
O 2a 0.931 0.500 0.553
O 2a 0.717 0.500 0.446
O 2a 0.850 0.000 0.043
Co has 4 to 6 O at 1.84–2.10 Å; Pb has 9 or 12 O at 2.41–2.84 Å.
Volume 9.35 Å³/atom. Energy +6.5 meV/atom.
By those neighbours, the Co polyhedra share corners, edges and faces with one another and form a three-dimensional network; the Pb polyhedra share corners with one another and form sheets. All the bonds between cations and anions together form a three-dimensional network.

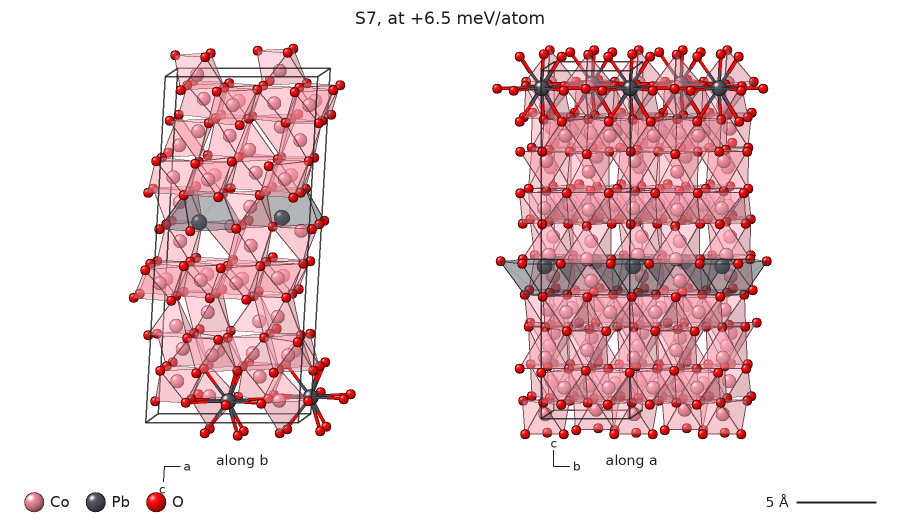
S7, at +6.5 meV/atom, seen along b (left) and along a (right), with its conventional cell outlined. Polyhedra are drawn round Co and Pb where four to nine neighbours enclose it.

S8, with 64 atoms in the cell that was calculated:
Cm; a 9.771, b 5.621, c 22.674, α 90.0, β 101.8, γ 90.0
Co 4b 0.019 0.750 0.914
Co 4b 0.920 0.747 0.398
Co 2a 0.898 0.000 0.188
Co 2a 0.338 0.000 0.703
Co 2a 0.860 0.500 0.107
Co 4b 0.648 0.750 0.188
Co 4b 0.085 0.747 0.703
Co 2a 0.373 0.500 0.782
Co 2a 0.130 0.000 0.321
Co 2a 0.232 0.000 0.835
Co 2a 0.269 0.500 0.914
Co 2a 0.781 0.000 0.293
Co 2a 0.307 0.000 0.995
Co 2a 0.918 0.500 0.528
Co 2a 0.936 0.500 0.266
Co 2a 0.053 0.500 0.809
Co 2a 0.069 0.000 0.492
Co 2a 0.122 0.000 0.603
Co 2a 0.667 0.000 0.051
Co 2a 0.171 0.500 0.401
Pb 2a 0.281 0.500 0.586
Pb 2a 0.999 0.000 0.051
O 4b 0.097 0.246 0.440
O 2a 0.123 0.500 0.959
O 2a 0.871 0.500 0.443
O 4b 0.762 0.717 0.051
O 2a 0.114 0.000 0.959
O 4b 0.735 0.779 0.349
O 2a 0.414 0.500 0.869
O 2a 0.870 0.000 0.443
O 4b 0.021 0.222 0.547
O 2a 0.978 0.500 0.051
O 4b 0.153 0.277 0.864
O 4b 0.829 0.223 0.238
O 2a 0.701 0.500 0.143
O 2a 0.997 0.000 0.655
O 2a 0.955 0.000 0.346
O 4b 0.378 0.736 0.958
O 2a 0.430 0.000 0.864
O 2a 0.242 0.000 0.546
O 2a 0.175 0.500 0.754
O 2a 0.086 0.000 0.233
O 4b 0.953 0.277 0.754
O 2a 0.107 0.500 0.238
O 2a 0.982 0.500 0.659
O 4b 0.222 0.226 0.655
O 4b 0.965 0.764 0.144
O 2a 0.711 0.000 0.143
O 2a 0.986 0.500 0.354
O 2a 0.191 0.000 0.748
Co has 4 to 6 O at 1.80–2.05 Å; Pb has 3 or 12 O at 2.35–2.85 Å.
Volume 9.52 Å³/atom. Energy +7.0 meV/atom.
By those neighbours, the Co polyhedra share corners, edges and faces with one another and form a three-dimensional network; the Pb polyhedra share corners with one another and form isolated groups and sheets. All the bonds between cations and anions together form a three-dimensional network.

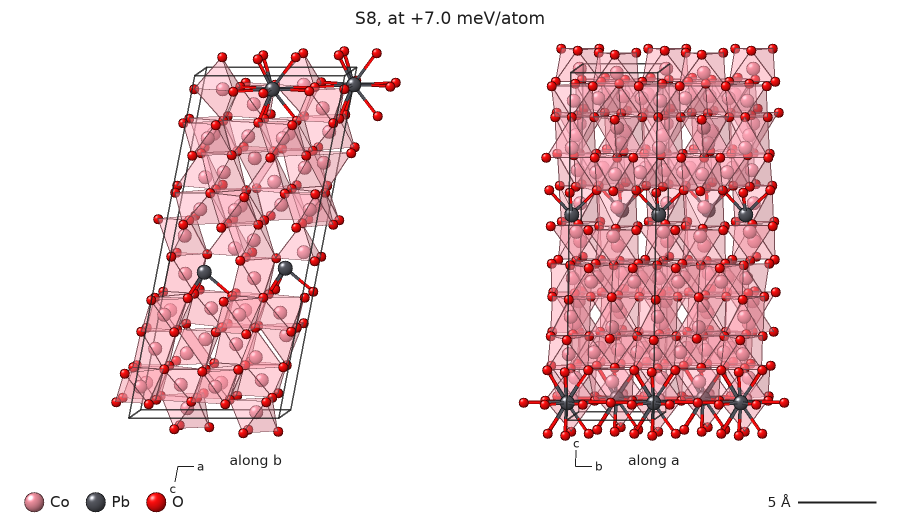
S8, at +7.0 meV/atom, seen along b (left) and along a (right), with its conventional cell outlined. Polyhedra are drawn round Co.

S9, with 64 atoms in the cell that was calculated:
P1; a 5.599, b 5.616, c 22.580, α 83.5, β 89.4, γ 60.2
Co 0.609 0.296 0.915
Co 0.396 0.685 0.397
Co 0.675 0.641 0.187
Co 0.224 0.576 0.705
Co 0.156 0.686 0.107
Co 0.176 0.140 0.187
Co 0.721 0.087 0.706
Co 0.746 0.538 0.784
Co 0.675 0.140 0.187
Co 0.232 0.075 0.704
Co 0.873 0.233 0.318
Co 0.091 0.841 0.835
Co 0.891 0.690 0.397
Co 0.110 0.296 0.915
Co 0.609 0.797 0.915
Co 0.534 0.912 0.292
Co 0.129 0.750 0.995
Co 0.195 0.593 0.267
Co 0.417 0.189 0.810
Co 0.913 0.136 0.483
Co 0.718 0.622 0.617
Co 0.011 0.957 0.603
Co 0.475 0.053 0.051
Co 0.395 0.180 0.395
Pb 0.286 0.375 0.522
Pb 0.808 0.388 0.051
O 0.075 0.339 0.442
O 0.454 0.104 0.959
O 0.086 0.799 0.445
O 0.288 0.861 0.051
O 0.944 0.122 0.959
O 0.250 0.026 0.346
O 0.765 0.489 0.870
O 0.571 0.828 0.439
O 0.205 0.027 0.542
O 0.286 0.430 0.051
O 0.072 0.887 0.750
O 0.818 0.796 0.237
O 0.989 0.017 0.143
O 0.908 0.235 0.655
O 0.727 0.011 0.865
O 0.696 0.585 0.346
O 0.557 0.325 0.442
O 0.945 0.596 0.958
O 0.282 0.455 0.864
O 0.696 0.030 0.346
O 0.976 0.683 0.564
O 0.854 0.860 0.051
O 0.554 0.923 0.756
O 0.852 0.282 0.231
O 0.372 0.796 0.237
O 0.108 0.361 0.755
O 0.372 0.241 0.237
O 0.550 0.373 0.755
O 0.383 0.270 0.662
O 0.346 0.778 0.653
O 0.516 0.489 0.143
O 0.498 0.998 0.143
O 0.879 0.797 0.662
O 0.989 0.489 0.143
O 0.217 0.544 0.352
O 0.282 0.010 0.865
O 0.707 0.234 0.551
O 0.471 0.596 0.959
Co has 4 to 6 O at 1.83–2.06 Å; Pb has 5 or 12 O at 2.06–2.84 Å (uncounted ones from 2.53).
Volume 9.55 Å³/atom. Energy +11.9 meV/atom.
By those neighbours, the Co polyhedra share corners, edges and faces with one another and form a three-dimensional network; the Pb polyhedra share corners with one another and form isolated groups and sheets. All the bonds between cations and anions together form a three-dimensional network.

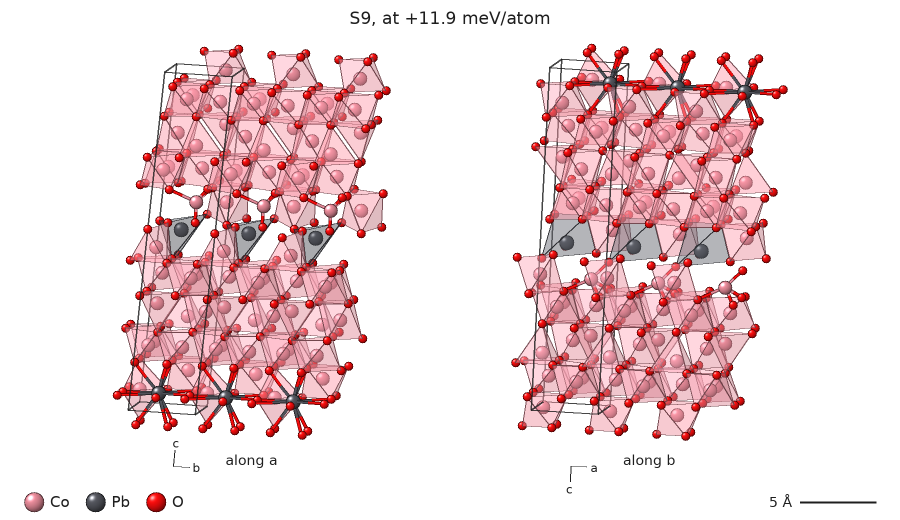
S9, at +11.9 meV/atom, seen along a (left) and along b (right), with its conventional cell outlined. Polyhedra are drawn round Co and Pb where four to nine neighbours enclose it.

S10, with 64 atoms in the cell that was calculated:
Cm; a 24.234, b 5.648, c 9.782, α 90.0, β 113.8, γ 90.0
Co 4b 0.847 0.251 0.264
Co 4b 0.639 0.754 0.723
Co 2a 0.638 0.500 0.972
Co 2a 0.929 0.500 0.095
Co 2a 0.742 0.500 0.244
Co 2a 0.770 0.500 0.933
Co 2a 0.848 0.000 0.012
Co 2a 0.541 0.500 0.703
Co 2a 0.984 0.500 0.487
Co 2a 0.716 0.000 0.049
Co 4b 0.849 0.748 0.765
Co 4b 0.638 0.252 0.217
Co 2a 0.638 0.000 0.473
Co 2a 0.929 0.000 0.595
Co 2a 0.743 0.000 0.740
Co 2a 0.769 0.000 0.438
Co 2a 0.849 0.500 0.517
Co 2a 0.541 0.000 0.210
Co 2a 0.986 0.000 0.982
Co 2a 0.648 0.500 0.481
Pb 2a 0.519 0.000 0.853
Pb 2a 0.980 0.000 0.310
O 4b 0.590 0.727 0.833
O 2a 0.593 0.500 0.605
O 4b 0.892 0.763 0.146
O 2a 0.892 0.500 0.391
O 2a 0.683 0.500 0.851
O 2a 0.797 0.500 0.148
O 4b 0.798 0.778 0.869
O 2a 0.803 0.000 0.136
O 4b 0.688 0.722 0.113
O 2a 0.689 0.000 0.837
O 2a 0.892 0.000 0.382
O 2a 0.591 0.500 0.089
O 2a 0.985 0.500 0.299
O 4b 0.987 0.721 0.083
O 4b 0.593 0.234 0.336
O 2a 0.590 0.000 0.104
O 4b 0.890 0.257 0.642
O 2a 0.893 0.000 0.893
O 2a 0.682 0.000 0.347
O 2a 0.799 0.000 0.650
O 4b 0.797 0.278 0.373
O 2a 0.806 0.500 0.639
O 4b 0.687 0.225 0.612
O 2a 0.686 0.500 0.334
O 2a 0.890 0.500 0.886
O 2a 0.592 0.000 0.594
O 2a 0.987 0.000 0.798
O 4b 0.986 0.217 0.576
Co has 4 or 6 O at 1.81–2.14 Å; Pb has 3 or 9 O at 2.36–2.83 Å (uncounted ones from 2.92).
Volume 9.57 Å³/atom. Energy +12.4 meV/atom.
By those neighbours, the Co polyhedra share corners, edges and faces with one another and form a three-dimensional network; the Pb polyhedra share corners with one another and form isolated groups and chains. All the bonds between cations and anions together form a three-dimensional network.

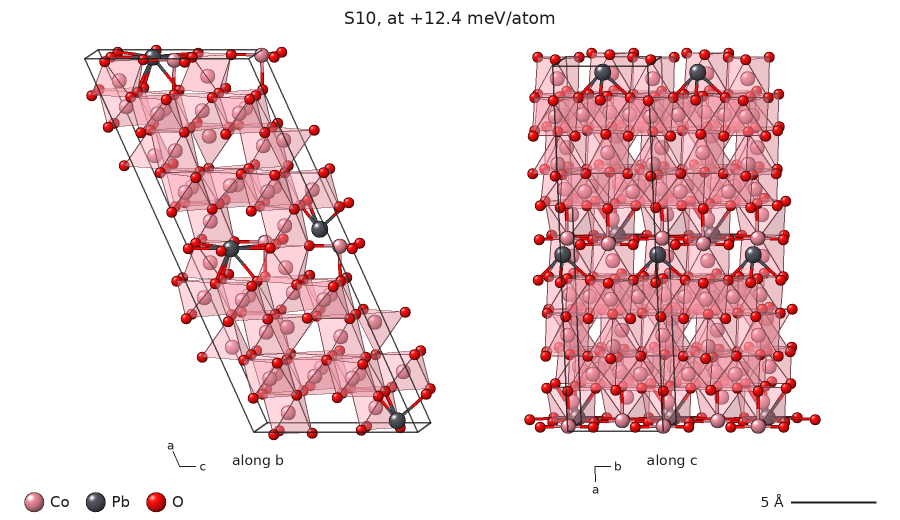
S10, at +12.4 meV/atom, seen along b (left) and along c (right), with its conventional cell outlined. Polyhedra are drawn round Co where four to nine neighbours enclose it.

S11, with 64 atoms in the cell that was calculated:
P1; a 5.630, b 5.641, c 22.673, α 93.4, β 90.5, γ 119.8
Co 0.996 0.970 0.083
Co 0.234 0.482 0.608
Co 0.942 0.380 0.815
Co 0.369 0.200 0.290
Co 0.458 0.406 0.894
Co 0.441 0.879 0.815
Co 0.876 0.707 0.290
Co 0.856 0.180 0.213
Co 0.942 0.879 0.815
Co 0.367 0.706 0.290
Co 0.750 0.004 0.685
Co 0.512 0.495 0.161
Co 0.738 0.481 0.608
Co 0.496 0.970 0.083
Co 0.996 0.471 0.083
Co 0.088 0.678 0.711
Co 0.480 0.443 0.004
Co 0.375 0.278 0.504
Co 0.426 0.353 0.736
Co 0.184 0.838 0.187
Co 0.716 0.951 0.528
Co 0.545 0.563 0.400
Co 0.136 0.759 0.949
Co 0.232 0.975 0.608
Pb 0.881 0.228 0.393
Pb 0.802 0.094 0.949
O 0.059 0.633 0.566
O 0.154 0.789 0.040
O 0.550 0.609 0.562
O 0.324 0.568 0.949
O 0.663 0.807 0.040
O 0.374 0.809 0.657
O 0.839 0.152 0.127
O 0.929 0.809 0.657
O 0.233 0.432 0.452
O 0.326 0.136 0.949
O 0.529 0.522 0.246
O 0.802 0.548 0.765
O 0.626 0.746 0.858
O 0.694 0.854 0.337
O 0.876 0.672 0.133
O 0.929 0.363 0.657
O 0.089 0.145 0.559
O 0.663 0.280 0.040
O 0.321 0.116 0.133
O 0.410 0.326 0.651
O 0.753 0.892 0.449
O 0.758 0.567 0.949
O 0.046 0.559 0.240
O 0.766 0.032 0.771
O 0.247 0.548 0.765
O 0.491 0.003 0.241
O 0.246 0.992 0.765
O 0.047 0.004 0.241
O 0.213 0.886 0.332
O 0.240 0.401 0.337
O 0.099 0.218 0.858
O 0.117 0.727 0.858
O 0.704 0.406 0.338
O 0.626 0.218 0.858
O 0.539 0.144 0.558
O 0.322 0.672 0.133
O 0.617 0.328 0.446
O 0.136 0.280 0.040
Co has 4 to 6 O at 1.82–2.10 Å; Pb has 6 or 12 O at 2.13–2.85 Å.
Volume 9.73 Å³/atom. Energy +12.5 meV/atom.
By those neighbours, the Co polyhedra share corners, edges and faces with one another and form a three-dimensional network; the Pb polyhedra share corners with one another and form isolated groups and sheets. All the bonds between cations and anions together form a three-dimensional network.

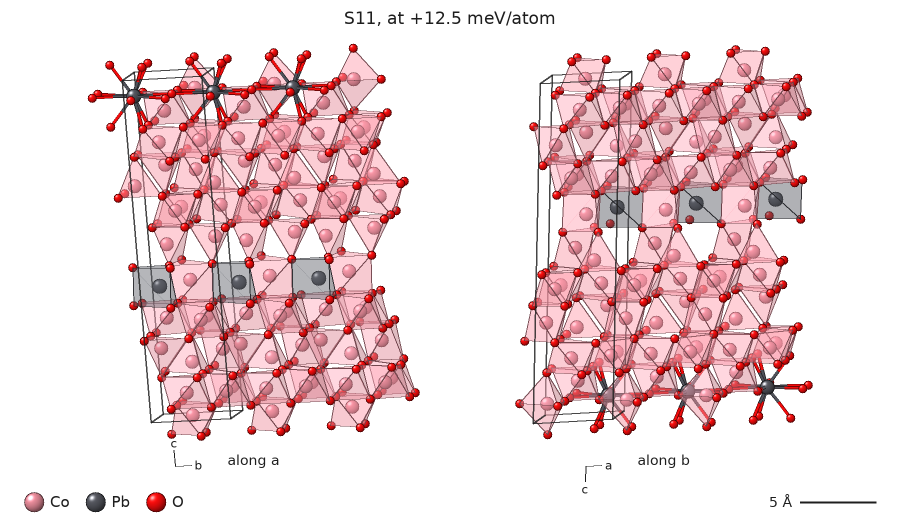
S11, at +12.5 meV/atom, seen along a (left) and along b (right), with its conventional cell outlined. Polyhedra are drawn round Co and Pb where four to nine neighbours enclose it.

S12, with 64 atoms in the cell that was calculated:
Cm; a 9.714, b 5.617, c 22.350, α 90.0, β 93.9, γ 90.0
Co 4b 0.590 0.750 0.086
Co 2a 0.590 0.000 0.599
Co 2a 0.798 0.000 0.813
Co 2a 0.539 0.000 0.297
Co 2a 0.310 0.000 0.894
Co 4b 0.547 0.252 0.814
Co 4b 0.289 0.250 0.296
Co 2a 0.027 0.000 0.218
Co 4b 0.343 0.245 0.607
Co 2a 0.352 0.000 0.166
Co 2a 0.095 0.000 0.614
Co 2a 0.839 0.000 0.086
Co 2a 0.612 0.000 0.709
Co 2a 0.327 0.000 0.006
Co 2a 0.071 0.000 0.501
Co 2a 0.285 0.000 0.736
Co 2a 0.689 0.000 0.191
Co 2a 0.725 0.000 0.425
Co 2a 0.053 0.000 0.383
Co 2a 0.652 0.000 0.949
Pb 2a 0.986 0.000 0.951
Pb 2a 0.391 0.000 0.428
O 2a 0.927 0.000 0.566
O 2a 0.666 0.000 0.042
O 4b 0.667 0.267 0.562
O 4b 0.246 0.784 0.950
O 2a 0.157 0.000 0.042
O 2a 0.415 0.000 0.561
O 2a 0.013 0.000 0.131
O 4b 0.522 0.230 0.652
O 4b 0.637 0.722 0.439
O 2a 0.463 0.000 0.950
O 2a 0.365 0.000 0.252
O 4b 0.696 0.779 0.763
O 2a 0.129 0.000 0.857
O 2a 0.221 0.000 0.343
O 4b 0.755 0.778 0.136
O 2a 0.271 0.000 0.652
O 4b 0.421 0.264 0.042
O 2a 0.532 0.000 0.136
O 2a 0.756 0.000 0.650
O 2a 0.913 0.000 0.440
O 2a 0.846 0.000 0.246
O 2a 0.957 0.000 0.770
O 4b 0.623 0.223 0.246
O 2a 0.475 0.000 0.764
O 2a 0.712 0.000 0.339
O 4b 0.459 0.763 0.343
O 4b 0.392 0.737 0.857
O 2a 0.638 0.000 0.858
Co has 4 to 6 O at 1.81–2.09 Å; Pb has 9 or 12 O at 2.43–2.85 Å.
Volume 9.51 Å³/atom. Energy +15.8 meV/atom.
By those neighbours, the Co polyhedra share corners, edges and faces with one another and form a three-dimensional network; the Pb polyhedra share corners with one another and form sheets. All the bonds between cations and anions together form a three-dimensional network.

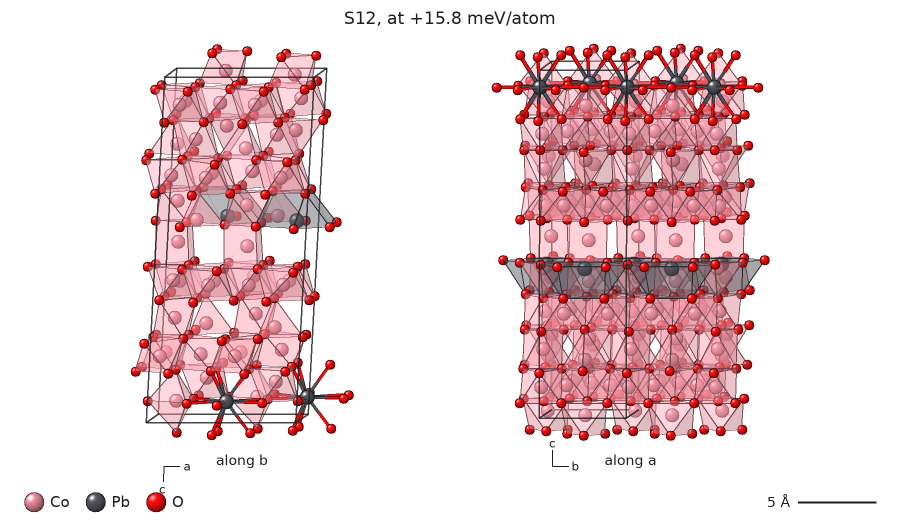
S12, at +15.8 meV/atom, seen along b (left) and along a (right), with its conventional cell outlined. Polyhedra are drawn round Co and Pb where four to nine neighbours enclose it.

S13, with 64 atoms in the cell that was calculated:
Cm; a 9.806, b 5.669, c 22.535, α 90.0, β 94.1, γ 90.0
Co 4b 0.467 0.750 0.914
Co 4b 0.381 0.247 0.390
Co 2a 0.261 0.000 0.183
Co 2a 0.518 0.000 0.707
Co 2a 0.748 0.000 0.104
Co 4b 0.510 0.250 0.183
Co 4b 0.267 0.749 0.707
Co 2a 0.029 0.000 0.783
Co 2a 0.116 0.000 0.313
Co 2a 0.704 0.000 0.837
Co 2a 0.217 0.000 0.914
Co 2a 0.445 0.000 0.287
Co 2a 0.730 0.000 0.993
Co 2a 0.819 0.000 0.494
Co 2a 0.774 0.000 0.261
Co 2a 0.367 0.000 0.810
Co 2a 0.142 0.000 0.468
Co 2a 0.340 0.000 0.577
Co 2a 0.405 0.000 0.048
Co 2a 0.628 0.000 0.391
Pb 2a 0.006 0.000 0.614
Pb 2a 0.072 0.000 0.048
O 2a 0.470 0.000 0.432
O 2a 0.391 0.000 0.957
O 2a 0.960 0.000 0.435
O 4b 0.311 0.284 0.048
O 2a 0.900 0.000 0.957
O 4b 0.529 0.221 0.341
O 2a 0.043 0.000 0.870
O 2a 0.158 0.000 0.551
O 2a 0.594 0.000 0.048
O 2a 0.691 0.000 0.751
O 4b 0.361 0.778 0.233
O 2a 0.929 0.000 0.140
O 2a 0.832 0.000 0.664
O 4b 0.301 0.778 0.864
O 2a 0.305 0.000 0.341
O 4b 0.730 0.777 0.440
O 4b 0.636 0.264 0.957
O 2a 0.523 0.000 0.864
O 2a 0.789 0.000 0.346
O 4b 0.395 0.722 0.547
O 2a 0.210 0.000 0.756
O 2a 0.101 0.000 0.227
O 4b 0.432 0.221 0.756
O 2a 0.583 0.000 0.232
O 2a 0.344 0.000 0.663
O 4b 0.601 0.776 0.662
O 4b 0.666 0.736 0.139
O 2a 0.420 0.000 0.139
Co has 4 to 6 O at 1.81–2.05 Å; Pb has 6 or 12 O at 2.08–2.85 Å.
Volume 9.76 Å³/atom. Energy +17.3 meV/atom.
By those neighbours, the Co polyhedra share corners, edges and faces with one another and form a three-dimensional network; the Pb polyhedra share corners with one another and form isolated groups and sheets. All the bonds between cations and anions together form a three-dimensional network.

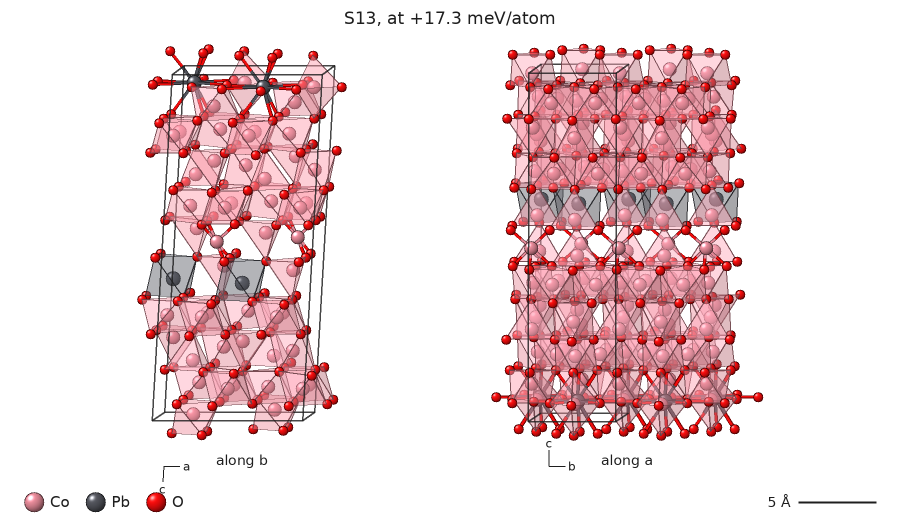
S13, at +17.3 meV/atom, seen along b (left) and along a (right), with its conventional cell outlined. Polyhedra are drawn round Co and Pb where four to nine neighbours enclose it.

S14, with 64 atoms in the cell that was calculated:
Cm; a 9.740, b 5.624, c 22.223, α 90.0, β 98.3, γ 90.0
Co 4b 0.624 0.750 0.910
Co 2a 0.702 0.000 0.401
Co 4b 0.715 0.253 0.187
Co 4b 0.720 0.749 0.696
Co 2a 0.440 0.000 0.106
Co 2a 0.969 0.000 0.188
Co 2a 0.470 0.000 0.696
Co 2a 0.997 0.000 0.776
Co 4b 0.457 0.245 0.401
Co 2a 0.348 0.000 0.830
Co 2a 0.874 0.000 0.910
Co 2a 0.820 0.000 0.280
Co 2a 0.401 0.000 0.992
Co 2a 0.905 0.000 0.501
Co 2a 0.498 0.000 0.288
Co 2a 0.672 0.000 0.803
Co 2a 0.592 0.000 0.563
Co 2a 0.943 0.000 0.615
Co 2a 0.754 0.000 0.049
Co 2a 0.177 0.000 0.321
Pb 2a 0.086 0.000 0.048
Pb 2a 0.246 0.000 0.525
O 2a 0.040 0.000 0.449
O 2a 0.722 0.000 0.955
O 4b 0.312 0.728 0.449
O 4b 0.348 0.783 0.049
O 4b 0.477 0.737 0.954
O 2a 0.026 0.000 0.865
O 2a 0.859 0.000 0.360
O 4b 0.497 0.280 0.556
O 2a 0.318 0.000 0.742
O 2a 0.645 0.000 0.237
O 4b 0.540 0.733 0.141
O 4b 0.370 0.757 0.654
O 2a 0.543 0.000 0.859
O 4b 0.593 0.219 0.347
O 2a 0.373 0.000 0.347
O 4b 0.765 0.778 0.859
O 2a 0.565 0.000 0.049
O 4b 0.580 0.222 0.748
O 2a 0.148 0.000 0.232
O 4b 0.399 0.746 0.238
O 2a 0.802 0.000 0.748
O 2a 0.622 0.000 0.653
O 2a 0.128 0.000 0.654
O 2a 0.274 0.000 0.142
O 2a 0.785 0.000 0.144
O 2a 0.554 0.000 0.446
O 2a 0.777 0.000 0.556
O 2a 0.214 0.000 0.954
Co has 4 to 6 O at 1.77–2.09 Å; Pb has 9 or 12 O at 2.42–2.90 Å.
Volume 9.41 Å³/atom. Energy +17.4 meV/atom.
By those neighbours, the Co polyhedra share corners, edges and faces with one another and form a three-dimensional network; the Pb polyhedra share corners with one another and form sheets. All the bonds between cations and anions together form a three-dimensional network.

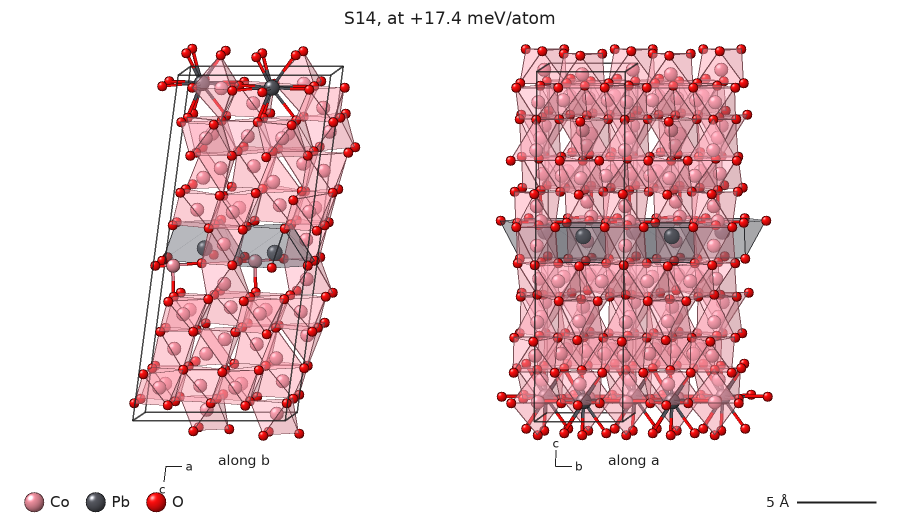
S14, at +17.4 meV/atom, seen along b (left) and along a (right), with its conventional cell outlined. Polyhedra are drawn round Co and Pb where four to nine neighbours enclose it.

S15, with 64 atoms in the cell that was calculated:
R3m; a 5.631, b 5.631, c 65.708, α 90.0, β 90.0, γ 120.0
Co 9b 0.833 0.167 0.037
Co 3a 0.667 0.333 0.236
Co 9b 0.498 0.996 0.277
Co 9b 0.501 0.001 0.108
Co 3a 0.000 0.000 0.305
Co 3a 0.000 0.000 0.081
Co 9b 0.835 0.165 0.206
Co 3a 0.333 0.667 0.063
Co 3a 0.333 0.667 0.239
Co 3a 0.333 0.667 0.009
Co 3a 0.000 0.000 0.173
Co 3a 0.000 0.000 0.250
Co 3a 0.667 0.333 0.072
Co 3a 0.667 0.333 0.155
Co 3a 0.000 0.000 0.135
Co 3a 0.333 0.667 0.324
Pb 3a 0.667 0.333 0.324
Pb 3a 0.333 0.667 0.154
O 3a 0.667 0.333 0.191
O 3a 0.667 0.333 0.022
O 9b 0.149 0.851 0.190
O 9b 0.144 0.856 0.324
O 9b 0.158 0.316 0.022
O 3a 0.000 0.000 0.052
O 9b 0.002 0.501 0.223
O 9b 0.853 0.147 0.155
O 3a 0.333 0.667 0.093
O 9b 0.626 0.813 0.259
O 9b 0.825 0.650 0.292
O 9b 0.175 0.351 0.123
O 9b 0.963 0.482 0.054
O 3a 0.000 0.000 0.221
O 9b 0.815 0.630 0.091
O 3a 0.667 0.333 0.263
O 3a 0.667 0.333 0.123
O 3a 0.333 0.667 0.292
Co has 4 to 6 O at 1.79–2.12 Å; Pb has 12 O at 2.54–2.98 Å.
Volume 9.40 Å³/atom. Energy +18.5 meV/atom.
By those neighbours, the Co polyhedra share corners, edges and faces with one another and form a three-dimensional network; the Pb polyhedra share corners with one another and form sheets. All the bonds between cations and anions together form a three-dimensional network.

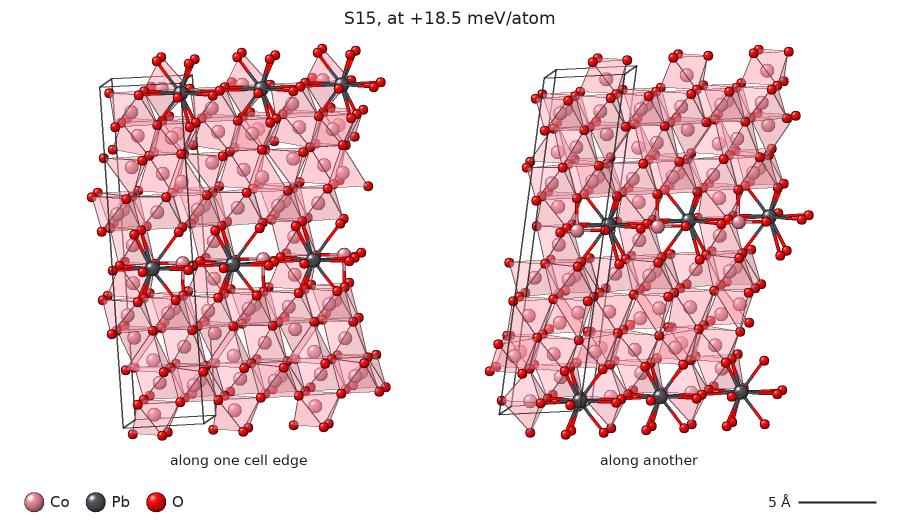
S15, at +18.5 meV/atom, seen along one cell edge (left) and along another (right), with its smallest cell outlined. Polyhedra are drawn round Co where four to nine neighbours enclose it.

S16, with 64 atoms in the cell that was calculated:
Cm; a 9.683, b 5.676, c 21.974, α 90.0, β 95.1, γ 90.0
Co 4b 0.609 0.750 0.911
Co 2a 0.744 0.000 0.406
Co 4b 0.662 0.251 0.188
Co 4b 0.731 0.750 0.697
Co 2a 0.397 0.000 0.107
Co 2a 0.912 0.000 0.190
Co 2a 0.480 0.000 0.697
Co 2a 0.998 0.000 0.777
Co 4b 0.491 0.242 0.399
Co 2a 0.341 0.000 0.831
Co 2a 0.859 0.000 0.911
Co 2a 0.744 0.000 0.295
Co 2a 0.375 0.000 0.993
Co 2a 0.940 0.000 0.501
Co 2a 0.429 0.000 0.269
Co 2a 0.670 0.000 0.804
Co 2a 0.615 0.000 0.562
Co 2a 0.964 0.000 0.615
Co 2a 0.721 0.000 0.050
Co 2a 0.199 0.000 0.321
Pb 2a 0.055 0.000 0.050
Pb 2a 0.271 0.000 0.524
O 2a 0.076 0.000 0.446
O 2a 0.701 0.000 0.956
O 4b 0.350 0.725 0.452
O 4b 0.312 0.786 0.050
O 4b 0.456 0.736 0.956
O 2a 0.017 0.000 0.866
O 2a 0.896 0.000 0.356
O 4b 0.529 0.283 0.556
O 2a 0.322 0.000 0.743
O 2a 0.600 0.000 0.234
O 4b 0.490 0.733 0.144
O 4b 0.387 0.758 0.654
O 2a 0.533 0.000 0.860
O 4b 0.652 0.790 0.350
O 2a 0.398 0.000 0.353
O 4b 0.756 0.779 0.860
O 2a 0.531 0.000 0.050
O 4b 0.583 0.221 0.749
O 2a 0.095 0.000 0.236
O 4b 0.326 0.718 0.242
O 2a 0.806 0.000 0.748
O 2a 0.638 0.000 0.653
O 2a 0.143 0.000 0.656
O 2a 0.230 0.000 0.144
O 2a 0.738 0.000 0.144
O 2a 0.581 0.000 0.447
O 2a 0.805 0.000 0.557
O 2a 0.192 0.000 0.955
Co has 4 to 6 O at 1.81–2.05 Å; Pb has 5 or 12 O at 2.40–2.87 Å (uncounted ones from 2.94).
Volume 9.40 Å³/atom. Energy +19.6 meV/atom.
By those neighbours, the Co polyhedra share corners, edges and faces with one another and form a three-dimensional network; the Pb polyhedra share corners with one another and form isolated groups and sheets. All the bonds between cations and anions together form a three-dimensional network.

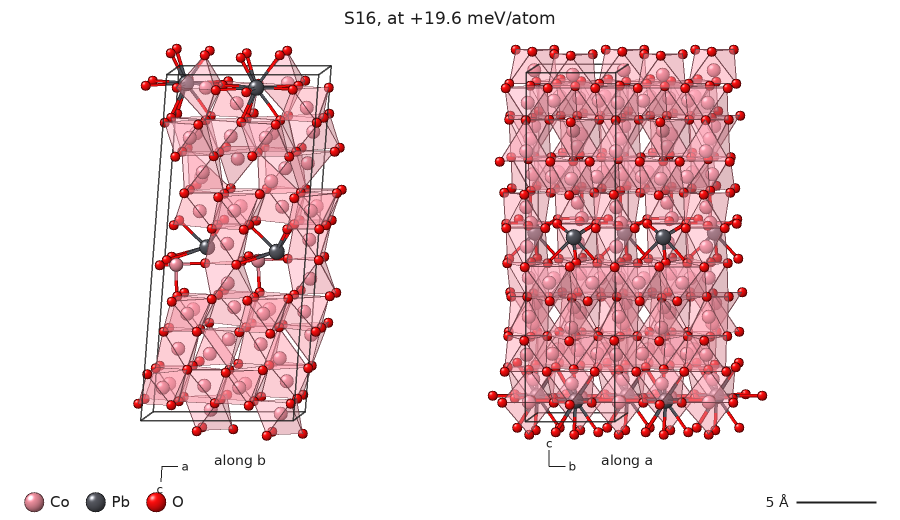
S16, at +19.6 meV/atom, seen along b (left) and along a (right), with its conventional cell outlined. Polyhedra are drawn round Co where four to nine neighbours enclose it.

S17, with 64 atoms in the cell that was calculated:
R3; a 5.599, b 5.599, c 67.351, α 90.0, β 90.0, γ 120.0
Co 9b 0.333 0.166 0.304
Co 3a 0.333 0.667 0.132
Co 9b 0.166 0.331 0.061
Co 9b 0.163 0.331 0.234
Co 3a 0.667 0.333 0.034
Co 3a 0.667 0.333 0.260
Co 9b 0.336 0.167 0.128
Co 3a 0.333 0.667 0.277
Co 3a 0.333 0.667 0.096
Co 3a 0.333 0.667 0.330
Co 3a 0.667 0.333 0.165
Co 3a 0.667 0.333 0.086
Co 3a 0.000 0.000 0.269
Co 3a 0.000 0.000 0.173
Co 3a 0.667 0.333 0.204
Co 3a 0.333 0.667 0.016
Pb 3a 0.000 0.000 0.015
Pb 3a 0.333 0.667 0.193
O 3a 0.000 0.000 0.143
O 3a 0.000 0.000 0.318
O 9b 0.978 0.493 0.144
O 9b 0.955 0.478 0.016
O 9b 0.509 0.018 0.318
O 3a 0.667 0.333 0.289
O 9b 0.180 0.820 0.115
O 9b 0.360 0.062 0.182
O 3a 0.333 0.667 0.249
O 9b 0.481 0.520 0.077
O 9b 0.842 0.684 0.046
O 9b 0.497 0.978 0.218
O 9b 0.149 0.852 0.287
O 3a 0.667 0.333 0.114
O 9b 0.854 0.704 0.251
O 3a 0.000 0.000 0.075
O 3a 0.000 0.000 0.219
O 3a 0.333 0.667 0.046
Co has 4 to 6 O at 1.83–2.20 Å; Pb has 6 or 12 O at 2.27–2.81 Å.
Volume 9.53 Å³/atom. Energy +19.8 meV/atom.
By those neighbours, the Co polyhedra share corners, edges and faces with one another and form a three-dimensional network; the Pb polyhedra share corners with one another and form isolated groups and sheets. All the bonds between cations and anions together form a three-dimensional network.

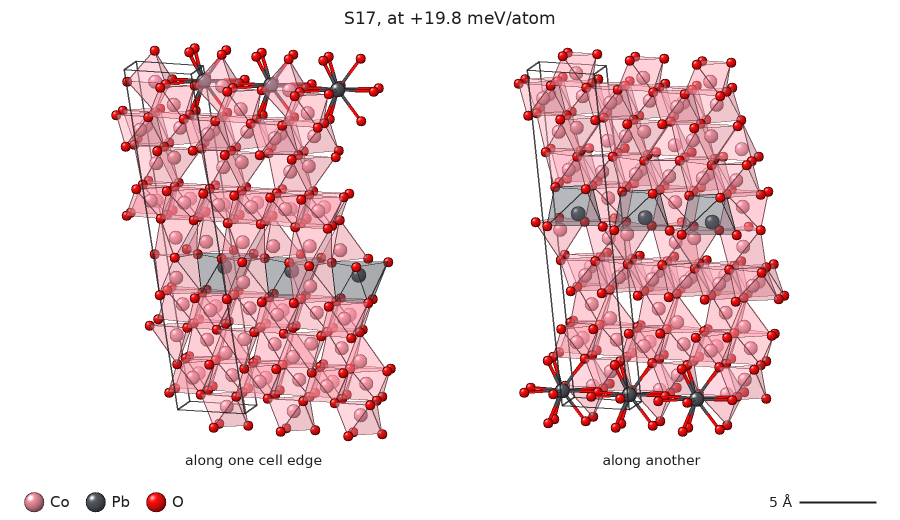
S17, at +19.8 meV/atom, seen along one cell edge (left) and along another (right), with its smallest cell outlined. Polyhedra are drawn round Co and Pb where four to nine neighbours enclose it.

S18, with 64 atoms in the cell that was calculated:
Cm; a 9.830, b 5.641, c 21.969, α 90.0, β 95.7, γ 90.0
Co 2a 0.361 0.500 0.913
Co 2a 0.143 0.500 0.400
Co 4b 0.173 0.250 0.190
Co 4b 0.230 0.748 0.700
Co 2a 0.405 0.000 0.108
Co 2a 0.498 0.500 0.779
Co 2a 0.423 0.500 0.190
Co 2a 0.483 0.000 0.699
Co 2a 0.119 0.000 0.323
Co 2a 0.344 0.000 0.833
Co 4b 0.391 0.252 0.404
Co 4b 0.112 0.750 0.913
Co 2a 0.282 0.500 0.296
Co 2a 0.380 0.000 0.994
Co 2a 0.103 0.500 0.520
Co 2a 0.442 0.000 0.269
Co 2a 0.171 0.500 0.806
Co 2a 0.141 0.000 0.486
Co 2a 0.285 0.000 0.596
Co 2a 0.225 0.500 0.051
Pb 2a 0.445 0.500 0.585
Pb 2a 0.057 0.000 0.051
O 2a 0.335 0.000 0.461
O 2a 0.205 0.500 0.958
O 4b 0.063 0.738 0.446
O 2a 0.037 0.500 0.051
O 4b 0.459 0.264 0.957
O 4b 0.222 0.726 0.352
O 2a 0.018 0.000 0.867
O 2a 0.316 0.500 0.447
O 2a 0.412 0.000 0.525
O 4b 0.321 0.782 0.051
O 2a 0.036 0.500 0.862
O 4b 0.342 0.278 0.241
O 4b 0.002 0.764 0.145
O 4b 0.378 0.223 0.649
O 4b 0.257 0.277 0.862
O 2a 0.195 0.000 0.958
O 2a 0.440 0.500 0.353
O 4b 0.187 0.779 0.547
O 4b 0.085 0.277 0.750
O 2a 0.100 0.000 0.235
O 2a 0.121 0.500 0.241
O 2a 0.307 0.500 0.750
O 2a 0.137 0.500 0.655
O 2a 0.247 0.500 0.145
O 2a 0.155 0.000 0.651
O 2a 0.237 0.000 0.145
O 2a 0.462 0.000 0.358
O 2a 0.325 0.000 0.745
Co has 4 to 6 O at 1.84–2.11 Å; Pb has 3 or 12 O at 2.25–2.88 Å (uncounted ones from 2.88); O–O contacts of 1.53 Å.
Volume 9.47 Å³/atom. Energy +20.0 meV/atom.
By those neighbours, the Co polyhedra share corners, edges and faces with one another and form a three-dimensional network; the Pb polyhedra share corners with one another and form isolated groups and sheets. All the bonds between cations and anions together form a three-dimensional network.

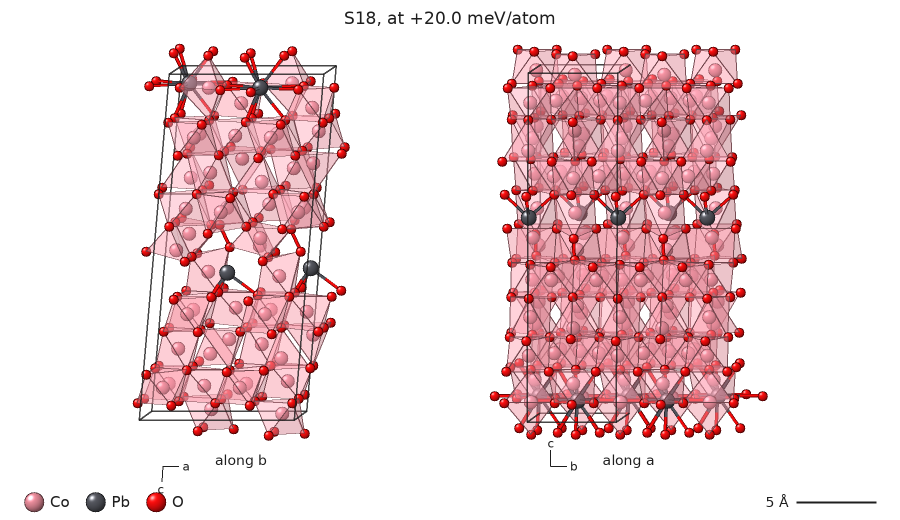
S18, at +20.0 meV/atom, seen along b (left) and along a (right), with its conventional cell outlined. Polyhedra are drawn round Co.

S19, with 64 atoms in the cell that was calculated:
Cm; a 9.687, b 5.633, c 22.221, α 90.0, β 98.2, γ 90.0
Co 4b 0.614 0.250 0.103
Co 2a 0.527 0.000 0.608
Co 4b 0.521 0.754 0.828
Co 4b 0.348 0.747 0.317
Co 2a 0.298 0.000 0.908
Co 2a 0.774 0.000 0.826
Co 2a 0.601 0.000 0.317
Co 2a 0.074 0.000 0.237
Co 4b 0.278 0.751 0.619
Co 2a 0.389 0.000 0.184
Co 2a 0.863 0.000 0.103
Co 2a 0.564 0.000 0.722
Co 2a 0.337 0.000 0.022
Co 2a 0.165 0.000 0.515
Co 2a 0.103 0.000 0.730
Co 2a 0.731 0.000 0.210
Co 2a 0.817 0.000 0.477
Co 2a 0.127 0.000 0.402
Co 2a 0.652 0.000 0.965
Co 2a 0.029 0.000 0.615
Pb 2a 0.987 0.000 0.966
Pb 2a 0.473 0.000 0.445
O 2a 0.845 0.000 0.572
O 2a 0.682 0.000 0.058
O 4b 0.604 0.733 0.570
O 4b 0.245 0.215 0.965
O 4b 0.437 0.264 0.058
O 2a 0.045 0.000 0.149
O 2a 0.697 0.000 0.660
O 4b 0.221 0.782 0.461
O 2a 0.417 0.000 0.271
O 2a 0.439 0.000 0.778
O 4b 0.373 0.264 0.871
O 4b 0.527 0.239 0.363
O 2a 0.565 0.000 0.154
O 4b 0.468 0.235 0.661
O 2a 0.208 0.000 0.662
O 4b 0.288 0.722 0.154
O 2a 0.462 0.000 0.965
O 4b 0.675 0.778 0.265
O 2a 0.932 0.000 0.781
O 4b 0.658 0.783 0.776
O 2a 0.898 0.000 0.265
O 2a 0.781 0.000 0.361
O 2a 0.288 0.000 0.362
O 2a 0.111 0.000 0.871
O 2a 0.622 0.000 0.873
O 2a 0.335 0.000 0.572
O 2a 0.000 0.000 0.461
O 2a 0.173 0.000 0.059
Co has 4 to 6 O at 1.84–2.13 Å; Pb has 7 or 12 O at 2.38–2.85 Å (uncounted ones from 2.86).
Volume 9.38 Å³/atom. Energy +20.9 meV/atom.
By those neighbours, the Co polyhedra share corners, edges and faces with one another and form a three-dimensional network; the Pb polyhedra share corners with one another and form chains and sheets. All the bonds between cations and anions together form a three-dimensional network.

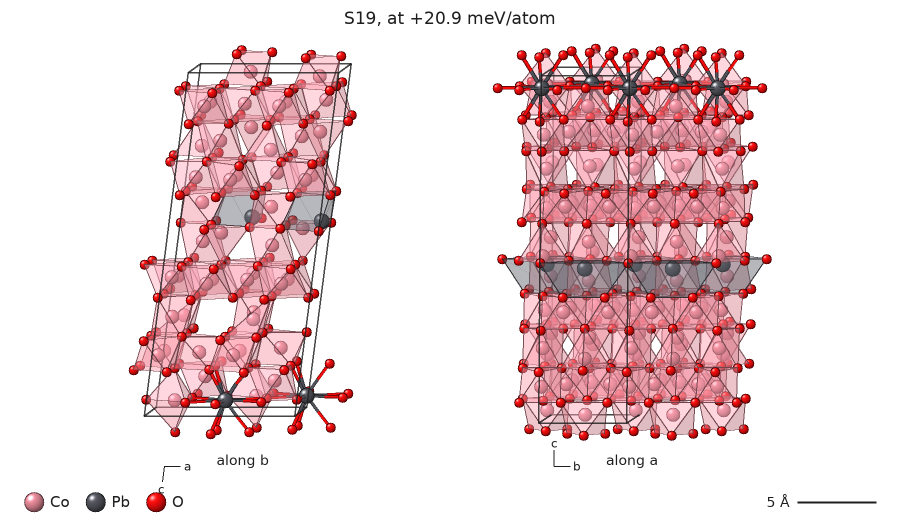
S19, at +20.9 meV/atom, seen along b (left) and along a (right), with its conventional cell outlined. Polyhedra are drawn round Co and Pb where four to nine neighbours enclose it.

The lowest state's formation energy from the elements is -1.262 eV per atom. It lies at +27.5 meV/atom against the lowest mixture of the competing phases that were tried. At 0 K in this potential, Co12PbO19 is unstable against decomposition into Co3O4, Co2O3 and PbO2. In this potential, at 100, 200 and 300 K Co12PbO19 is unstable, and would split into Co3O4, PbO2 and O2 gas; at 450 K it is unstable, and would split into Co3O4, Pb2O3 and O2 gas; at 600 and 750 K it is unstable, and would split into Co3O4, Pb3O4 and O2 gas; at 900 K it is unstable, and would split into Co3O4, PbO and O2 gas.
